# Photoelasticity: Lu2Cr3I12F3, polymorph S1

The nominal charges in Lu2Cr3I12F3 are Lu +3, Cr +3, I -1 and F -1.

The modes are from r²SCAN+rVV10 with a Hubbard U of 3.8 eV on Cr, and the response to a field from HSE06, in our DFT code. The log of the vibrations tells of the spins and the U.

A strain changes the refractive indices. The photoelastic tensor p is the slope of the inverse of ε∞ against the strain.

The relaxed cell was strained in each of the six ways, in both senses, with the atoms held at their fractional places. The stress in GPa, positive in tension, and the forces in eV/Å are from r²SCAN+rVV10 with a Hubbard U of 3.8 eV on Cr on a mesh of 5×4×3 k-points. ε∞ is from HSE06 on a mesh of 3×2×2. Shears are engineering strains, and tensors are listed as xx, yy, zz, yz, xz and xy. Our DFT code returned:

```
strain xx +1%
stress 0.8234 0.1353 0.1224 0.0000 0.0272 0.0000
ε∞ 4.523044 4.856960 4.037364 0.000000 -0.360562 0.000000
F1 0.00382 0.00000 0.00715
F2 -0.00382 0.00000 -0.00715
F3 0.16715 -0.00562 0.04943
F4 0.16714 0.00562 0.04943
F5 -0.16715 0.00562 -0.04943
F6 -0.16714 -0.00562 -0.04943
Cr1 -0.01107 -0.01056 -0.00300
Cr2 -0.01108 0.01057 -0.00300
Cr3 0.00000 -0.00772 0.00000
Cr4 0.00000 0.00772 0.00000
Cr5 0.01108 -0.01057 0.00300
Cr6 0.01107 0.01056 0.00300
I1 0.00266 0.00000 -0.00151
I2 0.10184 -0.00343 0.01335
I3 -0.08057 0.00839 -0.02009
I4 0.10184 0.00343 0.01335
I5 -0.08057 -0.00839 -0.02009
I6 -0.00266 0.00000 0.00151
I7 0.08057 -0.00839 0.02009
I8 -0.10184 0.00343 -0.01335
I9 0.08057 0.00839 0.02009
I10 -0.10184 -0.00343 -0.01335
I11 -0.00036 0.00000 -0.01335
I12 -0.01324 0.00000 0.01687
I13 -0.09467 0.00729 -0.01552
I14 -0.09467 -0.00729 -0.01552
I15 0.00256 0.00000 -0.01320
I16 -0.00256 0.00000 0.01320
I17 0.11001 -0.00020 0.01722
I18 -0.11001 0.00020 -0.01722
I19 0.11001 0.00020 0.01722
I20 -0.11001 -0.00020 -0.01722
I21 0.01324 0.00000 -0.01687
I22 0.00036 0.00000 0.01335
I23 0.09467 -0.00729 0.01552
I24 0.09467 0.00729 0.01552
Lu1 -0.07581 -0.10692 0.02979
Lu2 -0.07580 0.10692 0.02979
Lu3 0.07580 -0.10692 -0.02979
Lu4 0.07581 0.10692 -0.02979

strain xx -1%
stress -0.9170 -0.1455 -0.1262 0.0000 -0.0325 0.0000
ε∞ 4.490442 4.915498 4.088452 0.000000 -0.362340 0.000000
F1 -0.00356 0.00000 -0.00706
F2 0.00356 0.00000 0.00706
F3 -0.18442 0.00081 -0.05087
F4 -0.18442 -0.00081 -0.05087
F5 0.18442 -0.00081 0.05087
F6 0.18442 0.00081 0.05087
Cr1 0.01241 0.01089 0.00300
Cr2 0.01241 -0.01089 0.00300
Cr3 0.00000 0.00851 0.00000
Cr4 0.00000 -0.00851 0.00000
Cr5 -0.01241 0.01089 -0.00300
Cr6 -0.01241 -0.01089 -0.00300
I1 -0.00210 0.00000 -0.00195
I2 -0.11499 0.00300 -0.01524
I3 0.09142 -0.00645 0.01942
I4 -0.11499 -0.00300 -0.01524
I5 0.09142 0.00645 0.01942
I6 0.00210 0.00000 0.00195
I7 -0.09142 0.00645 -0.01942
I8 0.11499 -0.00300 0.01524
I9 -0.09142 -0.00645 -0.01942
I10 0.11499 0.00300 0.01524
I11 0.00003 0.00000 0.01323
I12 0.01439 0.00000 -0.01843
I13 0.10723 -0.00714 0.01672
I14 0.10723 0.00714 0.01672
I15 -0.00284 0.00000 0.01322
I16 0.00284 0.00000 -0.01322
I17 -0.12322 -0.00211 -0.01781
I18 0.12322 0.00211 0.01781
I19 -0.12322 0.00211 -0.01781
I20 0.12322 -0.00211 0.01781
I21 -0.01439 0.00000 0.01843
I22 -0.00003 0.00000 -0.01323
I23 -0.10723 0.00714 -0.01672
I24 -0.10723 -0.00714 -0.01672
Lu1 0.07985 0.11572 -0.02811
Lu2 0.07985 -0.11572 -0.02811
Lu3 -0.07985 0.11572 0.02811
Lu4 -0.07985 -0.11572 0.02811

strain yy +1%
stress 0.1394 0.7090 0.3043 0.0000 -0.0370 0.0000
ε∞ 4.481675 4.893738 4.053389 0.000000 -0.360212 0.000000
F1 0.03622 0.00000 0.12483
F2 -0.03622 0.00000 -0.12483
F3 0.01771 -0.07869 0.06275
F4 0.01771 0.07869 0.06275
F5 -0.01771 0.07869 -0.06275
F6 -0.01771 -0.07869 -0.06275
Cr1 0.00087 0.01191 0.00480
Cr2 0.00086 -0.01191 0.00480
Cr3 0.00000 0.01066 0.00000
Cr4 0.00000 -0.01066 0.00000
Cr5 -0.00086 0.01191 -0.00480
Cr6 -0.00087 -0.01191 -0.00480
I1 -0.00233 0.00000 -0.05505
I2 -0.00073 -0.04463 0.03324
I3 0.00166 0.02335 -0.03682
I4 -0.00073 0.04463 0.03324
I5 0.00166 -0.02335 -0.03682
I6 0.00233 0.00000 0.05505
I7 -0.00166 -0.02335 0.03682
I8 0.00073 0.04463 -0.03324
I9 -0.00166 0.02335 0.03682
I10 0.00073 -0.04463 -0.03324
I11 0.00607 0.00000 -0.05665
I12 -0.00990 0.00000 0.05395
I13 -0.00142 0.04370 -0.03249
I14 -0.00142 -0.04370 -0.03249
I15 0.00774 0.00000 -0.05391
I16 -0.00774 0.00000 0.05391
I17 0.00485 -0.04121 0.02981
I18 -0.00485 0.04121 -0.02981
I19 0.00485 0.04121 0.02981
I20 -0.00485 -0.04121 -0.02981
I21 0.00990 0.00000 -0.05395
I22 -0.00607 0.00000 0.05665
I23 0.00142 -0.04370 0.03249
I24 0.00142 0.04370 0.03249
Lu1 -0.07133 0.09364 -0.00574
Lu2 -0.07134 -0.09364 -0.00574
Lu3 0.07134 0.09364 0.00574
Lu4 0.07133 -0.09364 0.00574

strain yy -1%
stress -0.1413 -0.7659 -0.3284 0.0000 0.0426 0.0000
ε∞ 4.527792 4.882839 4.073052 0.000000 -0.362587 0.000000
F1 -0.03963 0.00000 -0.13867
F2 0.03963 0.00000 0.13867
F3 -0.01246 0.08526 -0.06749
F4 -0.01246 -0.08526 -0.06749
F5 0.01246 -0.08526 0.06749
F6 0.01246 0.08526 0.06749
Cr1 -0.00098 -0.01412 -0.00466
Cr2 -0.00099 0.01414 -0.00466
Cr3 0.00000 -0.01169 0.00000
Cr4 0.00000 0.01169 0.00000
Cr5 0.00099 -0.01414 0.00466
Cr6 0.00098 0.01412 0.00466
I1 0.00303 0.00000 0.05509
I2 0.00136 0.04688 -0.03625
I3 -0.00268 -0.02263 0.03629
I4 0.00136 -0.04688 -0.03625
I5 -0.00268 0.02263 0.03629
I6 -0.00303 0.00000 -0.05509
I7 0.00268 0.02263 -0.03629
I8 -0.00136 -0.04688 0.03625
I9 0.00268 -0.02263 -0.03629
I10 -0.00136 0.04688 0.03625
I11 -0.00669 0.00000 0.06020
I12 0.01076 0.00000 -0.05862
I13 0.00101 -0.04583 0.03475
I14 0.00101 0.04583 0.03475
I15 -0.00819 0.00000 0.05765
I16 0.00819 0.00000 -0.05765
I17 -0.00350 0.04192 -0.03122
I18 0.00350 -0.04192 0.03122
I19 -0.00350 -0.04192 -0.03122
I20 0.00350 0.04192 0.03122
I21 -0.01076 0.00000 0.05862
I22 0.00669 0.00000 -0.06020
I23 -0.00101 0.04583 -0.03475
I24 -0.00101 -0.04583 -0.03475
Lu1 0.07313 -0.10325 0.01009
Lu2 0.07313 0.10325 0.01009
Lu3 -0.07313 -0.10325 -0.01009
Lu4 -0.07313 0.10325 -0.01009

strain zz +1%
stress 0.1234 0.3025 0.5833 0.0000 -0.0217 0.0000
ε∞ 4.479157 4.885278 4.052859 0.000000 -0.371116 0.000000
F1 0.01657 0.00000 0.09820
F2 -0.01657 0.00000 -0.09820
F3 0.02499 -0.04941 0.06865
F4 0.02499 0.04941 0.06865
F5 -0.02499 0.04941 -0.06865
F6 -0.02499 -0.04941 -0.06865
Cr1 0.00504 -0.00325 0.00816
Cr2 0.00504 0.00326 0.00816
Cr3 0.00000 -0.00020 0.00000
Cr4 0.00000 0.00020 0.00000
Cr5 -0.00504 -0.00326 -0.00816
Cr6 -0.00504 0.00325 -0.00816
I1 -0.00261 0.00000 -0.15815
I2 0.00057 -0.03044 0.04843
I3 0.00337 0.04778 -0.08091
I4 0.00057 0.03044 0.04842
I5 0.00337 -0.04778 -0.08091
I6 0.00261 0.00000 0.15815
I7 -0.00337 -0.04778 0.08091
I8 -0.00057 0.03044 -0.04843
I9 -0.00337 0.04778 0.08091
I10 -0.00057 -0.03044 -0.04842
I11 0.00216 0.00000 -0.10097
I12 -0.01093 0.00000 0.09617
I13 -0.00337 0.02969 -0.04933
I14 -0.00337 -0.02969 -0.04933
I15 0.00586 0.00000 -0.09826
I16 -0.00586 0.00000 0.09826
I17 0.00820 -0.03002 0.04425
I18 -0.00820 0.03002 -0.04425
I19 0.00820 0.03002 0.04425
I20 -0.00820 -0.03002 -0.04425
I21 0.01093 0.00000 -0.09617
I22 -0.00216 0.00000 0.10097
I23 0.00337 -0.02969 0.04933
I24 0.00337 0.02969 0.04933
Lu1 -0.01248 -0.01314 0.01138
Lu2 -0.01248 0.01314 0.01138
Lu3 0.01248 -0.01314 -0.01138
Lu4 0.01248 0.01314 -0.01138

strain zz -1%
stress -0.1250 -0.3302 -0.6221 0.0000 0.0283 0.0000
ε∞ 4.530756 4.888705 4.074449 0.000000 -0.351809 0.000000
F1 -0.01669 0.00000 -0.10076
F2 0.01669 0.00000 0.10076
F3 -0.02133 0.05283 -0.07048
F4 -0.02133 -0.05284 -0.07048
F5 0.02133 -0.05283 0.07048
F6 0.02133 0.05284 0.07048
Cr1 -0.00519 0.00313 -0.00777
Cr2 -0.00519 -0.00312 -0.00777
Cr3 0.00000 0.00047 0.00000
Cr4 0.00000 -0.00047 0.00000
Cr5 0.00519 0.00312 0.00777
Cr6 0.00519 -0.00313 0.00777
I1 0.00319 0.00000 0.16487
I2 0.00028 0.03245 -0.05130
I3 -0.00545 -0.05079 0.08336
I4 0.00028 -0.03245 -0.05130
I5 -0.00545 0.05079 0.08336
I6 -0.00319 0.00000 -0.16487
I7 0.00545 0.05079 -0.08336
I8 -0.00028 -0.03245 0.05130
I9 0.00545 -0.05079 -0.08336
I10 -0.00028 0.03245 0.05130
I11 -0.00308 0.00000 0.10594
I12 0.01220 0.00000 -0.10217
I13 0.00277 -0.03171 0.05167
I14 0.00277 0.03171 0.05167
I15 -0.00646 0.00000 0.10341
I16 0.00646 0.00000 -0.10341
I17 -0.00642 0.03102 -0.04573
I18 0.00642 -0.03102 0.04573
I19 -0.00642 -0.03102 -0.04573
I20 0.00642 0.03102 0.04573
I21 -0.01220 0.00000 0.10217
I22 0.00308 0.00000 -0.10594
I23 -0.00277 0.03171 -0.05167
I24 -0.00277 -0.03171 -0.05167
Lu1 0.01018 0.01594 -0.01038
Lu2 0.01018 -0.01594 -0.01038
Lu3 -0.01018 0.01594 0.01038
Lu4 -0.01018 -0.01594 0.01038

strain yz +2%
stress -0.0049 -0.0374 -0.0337 0.6838 0.0050 -0.0890
ε∞ 4.505566 4.887694 4.063138 0.050713 -0.360853 -0.010810
F1 -0.00198 0.19920 -0.00391
F2 0.00198 -0.19920 0.00391
F3 -0.01046 0.11656 -0.12742
F4 0.01690 0.10120 0.11428
F5 0.01046 -0.11656 0.12742
F6 -0.01690 -0.10120 -0.11428
Cr1 0.01398 0.01117 -0.00825
Cr2 -0.01441 0.01223 0.00783
Cr3 0.01121 -0.00024 -0.00487
Cr4 -0.01121 0.00024 0.00487
Cr5 0.01441 -0.01223 -0.00783
Cr6 -0.01398 -0.01117 0.00825
I1 0.00017 -0.12487 0.00895
I2 0.02383 0.08938 -0.07841
I3 -0.00732 -0.07919 0.09829
I4 -0.02260 0.08023 0.06717
I5 0.00498 -0.07295 -0.08909
I6 -0.00017 0.12487 -0.00895
I7 0.00732 0.07919 -0.09829
I8 -0.02383 -0.08938 0.07841
I9 -0.00498 0.07295 0.08909
I10 0.02260 -0.08023 -0.06717
I11 -0.00071 -0.15326 0.00956
I12 0.00173 0.14801 -0.00991
I13 -0.00579 -0.08729 0.07847
I14 0.00473 -0.07814 -0.06842
I15 -0.00087 -0.14541 0.00952
I16 0.00087 0.14541 -0.00952
I17 -0.00908 0.07472 -0.07777
I18 0.00908 -0.07472 0.07777
I19 0.01148 0.06737 0.06892
I20 -0.01148 -0.06737 -0.06892
I21 -0.00173 -0.14801 0.00991
I22 0.00071 0.15326 -0.00956
I23 0.00579 0.08729 -0.07847
I24 -0.00473 0.07814 0.06842
Lu1 0.13769 0.02662 -0.07783
Lu2 -0.13480 0.02413 0.07271
Lu3 0.13480 -0.02413 -0.07271
Lu4 -0.13769 -0.02662 0.07783

strain yz -2%
stress -0.0049 -0.0374 -0.0337 -0.6838 0.0050 0.0890
ε∞ 4.505566 4.887695 4.063138 -0.050713 -0.360853 0.010810
F1 -0.00197 -0.19919 -0.00391
F2 0.00197 0.19919 0.00391
F3 0.01690 -0.10121 0.11428
F4 -0.01046 -0.11656 -0.12742
F5 -0.01690 0.10121 -0.11428
F6 0.01046 0.11656 0.12742
Cr1 -0.01440 -0.01222 0.00783
Cr2 0.01398 -0.01116 -0.00825
Cr3 -0.01121 -0.00024 0.00487
Cr4 0.01121 0.00024 -0.00487
Cr5 -0.01398 0.01116 0.00825
Cr6 0.01440 0.01222 -0.00783
I1 0.00017 0.12487 0.00895
I2 -0.02260 -0.08023 0.06717
I3 0.00498 0.07295 -0.08909
I4 0.02383 -0.08938 -0.07841
I5 -0.00732 0.07919 0.09829
I6 -0.00017 -0.12487 -0.00895
I7 -0.00498 -0.07295 0.08909
I8 0.02260 0.08023 -0.06717
I9 0.00732 -0.07919 -0.09829
I10 -0.02383 0.08938 0.07841
I11 -0.00071 0.15326 0.00956
I12 0.00173 -0.14801 -0.00991
I13 0.00472 0.07814 -0.06842
I14 -0.00579 0.08730 0.07847
I15 -0.00087 0.14541 0.00952
I16 0.00087 -0.14541 -0.00952
I17 0.01148 -0.06737 0.06892
I18 -0.01148 0.06737 -0.06892
I19 -0.00908 -0.07472 -0.07777
I20 0.00908 0.07472 0.07777
I21 -0.00173 0.14801 0.00991
I22 0.00071 -0.15326 -0.00956
I23 -0.00472 -0.07814 0.06842
I24 0.00579 -0.08730 -0.07847
Lu1 -0.13480 -0.02413 0.07271
Lu2 0.13768 -0.02662 -0.07783
Lu3 -0.13768 0.02662 0.07783
Lu4 0.13480 0.02413 -0.07271

strain xz +2%
stress 0.0517 -0.0866 -0.0498 0.0000 0.3016 0.0000
ε∞ 4.498355 4.884865 4.037133 0.000000 -0.351060 0.000000
F1 0.01738 0.00000 0.02354
F2 -0.01738 0.00000 -0.02354
F3 0.06679 -0.00213 0.03715
F4 0.06680 0.00212 0.03715
F5 -0.06679 0.00213 -0.03715
F6 -0.06680 -0.00212 -0.03715
Cr1 0.00147 0.00512 -0.00118
Cr2 0.00147 -0.00511 -0.00118
Cr3 0.00000 0.01629 0.00000
Cr4 0.00000 -0.01629 0.00000
Cr5 -0.00147 0.00511 0.00118
Cr6 -0.00147 -0.00512 0.00118
I1 0.00221 0.00000 0.00629
I2 0.05057 0.01655 0.01935
I3 -0.03847 0.00074 -0.01734
I4 0.05057 -0.01655 0.01935
I5 -0.03847 -0.00074 -0.01734
I6 -0.00221 0.00000 -0.00629
I7 0.03847 -0.00074 0.01734
I8 -0.05057 -0.01655 -0.01935
I9 0.03847 0.00074 0.01734
I10 -0.05057 0.01655 -0.01935
I11 -0.05201 0.00000 0.00696
I12 0.04928 0.00000 -0.02975
I13 -0.05087 -0.00788 -0.02637
I14 -0.05087 0.00788 -0.02637
I15 -0.04734 0.00000 0.01276
I16 0.04734 0.00000 -0.01276
I17 0.05025 -0.00743 0.01171
I18 -0.05025 0.00743 -0.01171
I19 0.05025 0.00743 0.01171
I20 -0.05025 -0.00743 -0.01171
I21 -0.04928 0.00000 0.02975
I22 0.05201 0.00000 -0.00696
I23 0.05087 0.00788 0.02637
I24 0.05087 -0.00788 0.02637
Lu1 0.03641 0.06869 -0.01748
Lu2 0.03641 -0.06869 -0.01748
Lu3 -0.03641 0.06869 0.01748
Lu4 -0.03641 -0.06869 0.01748

strain xz -2%
stress -0.0670 0.0722 0.0498 0.0000 -0.3032 0.0000
ε∞ 4.517778 4.889649 4.089876 0.000000 -0.371835 0.000000
F1 -0.01653 0.00000 -0.02240
F2 0.01653 0.00000 0.02240
F3 -0.06551 0.00562 -0.03807
F4 -0.06551 -0.00562 -0.03807
F5 0.06551 -0.00562 0.03807
F6 0.06551 0.00562 0.03807
Cr1 -0.00284 -0.00457 0.00063
Cr2 -0.00285 0.00457 0.00063
Cr3 0.00000 -0.01498 0.00000
Cr4 0.00000 0.01498 0.00000
Cr5 0.00285 -0.00457 -0.00063
Cr6 0.00284 0.00457 -0.00063
I1 -0.00340 0.00000 -0.00979
I2 -0.05343 -0.01605 -0.02134
I3 0.04090 -0.00147 0.01721
I4 -0.05343 0.01605 -0.02134
I5 0.04090 0.00147 0.01721
I6 0.00340 0.00000 0.00979
I7 -0.04090 0.00147 -0.01721
I8 0.05343 0.01605 0.02134
I9 -0.04090 -0.00147 -0.01721
I10 0.05343 -0.01605 0.02134
I11 0.05386 0.00000 -0.00564
I12 -0.04891 0.00000 0.02753
I13 0.05368 0.00706 0.02753
I14 0.05368 -0.00706 0.02753
I15 0.04816 0.00000 -0.01233
I16 -0.04816 0.00000 0.01233
I17 -0.04859 0.00692 -0.01137
I18 0.04859 -0.00692 0.01137
I19 -0.04859 -0.00692 -0.01137
I20 0.04859 0.00692 0.01137
I21 0.04891 0.00000 -0.02753
I22 -0.05386 0.00000 0.00564
I23 -0.05368 -0.00706 -0.02753
I24 -0.05368 0.00706 -0.02753
Lu1 -0.03913 -0.06551 0.02081
Lu2 -0.03913 0.06552 0.02081
Lu3 0.03913 -0.06552 -0.02081
Lu4 0.03913 0.06551 -0.02081

strain xy +2%
stress -0.0094 -0.0016 -0.0048 -0.0888 0.0028 0.3281
ε∞ 4.507988 4.886813 4.063663 -0.005046 -0.361555 0.025107
F1 0.00043 0.03620 0.00032
F2 -0.00043 -0.03620 -0.00032
F3 0.00733 0.02080 -0.00024
F4 -0.00875 0.01965 -0.00139
F5 -0.00733 -0.02080 0.00024
F6 0.00875 -0.01965 0.00139
Cr1 -0.02336 -0.00214 0.00716
Cr2 0.02285 -0.00182 -0.00698
Cr3 -0.01228 0.00047 0.01649
Cr4 0.01228 -0.00047 -0.01649
Cr5 -0.02285 0.00182 0.00698
Cr6 0.02336 0.00214 -0.00716
I1 0.00033 0.00553 -0.00181
I2 -0.02517 0.01875 0.01373
I3 0.00660 -0.01361 -0.00298
I4 0.02321 0.01937 -0.01481
I5 -0.00502 -0.01658 0.00168
I6 -0.00033 -0.00553 0.00181
I7 -0.00660 0.01361 0.00298
I8 0.02517 -0.01875 -0.01373
I9 0.00502 0.01658 -0.00168
I10 -0.02321 -0.01937 0.01481
I11 -0.00020 0.01258 0.00112
I12 0.00071 -0.02596 -0.00203
I13 0.02666 -0.02139 -0.00611
I14 -0.02512 -0.02178 0.00685
I15 -0.00002 0.01239 0.00079
I16 0.00002 -0.01239 -0.00079
I17 -0.01858 0.00038 -0.00650
I18 0.01858 -0.00038 0.00650
I19 0.02077 0.00241 0.00666
I20 -0.02077 -0.00241 -0.00666
I21 -0.00071 0.02596 0.00203
I22 0.00020 -0.01258 -0.00112
I23 -0.02666 0.02139 0.00611
I24 0.02512 0.02178 -0.00685
Lu1 -0.15001 -0.10965 0.07793
Lu2 0.15442 -0.11495 -0.07829
Lu3 -0.15442 0.11495 0.07829
Lu4 0.15001 0.10965 -0.07793

strain xy -2%
stress -0.0094 -0.0016 -0.0048 0.0888 0.0028 -0.3281
ε∞ 4.507989 4.886814 4.063663 0.005046 -0.361555 -0.025107
F1 0.00043 -0.03620 0.00032
F2 -0.00043 0.03620 -0.00032
F3 -0.00875 -0.01965 -0.00139
F4 0.00733 -0.02080 -0.00024
F5 0.00875 0.01965 0.00139
F6 -0.00733 0.02080 0.00024
Cr1 0.02283 0.00182 -0.00698
Cr2 -0.02338 0.00215 0.00716
Cr3 0.01228 0.00047 -0.01649
Cr4 -0.01228 -0.00047 0.01649
Cr5 0.02338 -0.00215 -0.00716
Cr6 -0.02283 -0.00182 0.00698
I1 0.00033 -0.00554 -0.00181
I2 0.02322 -0.01937 -0.01481
I3 -0.00502 0.01658 0.00168
I4 -0.02517 -0.01875 0.01373
I5 0.00660 0.01361 -0.00298
I6 -0.00033 0.00554 0.00181
I7 0.00502 -0.01658 -0.00168
I8 -0.02322 0.01937 0.01481
I9 -0.00660 -0.01361 0.00298
I10 0.02517 0.01875 -0.01373
I11 -0.00020 -0.01258 0.00112
I12 0.00071 0.02596 -0.00203
I13 -0.02512 0.02178 0.00685
I14 0.02667 0.02139 -0.00611
I15 -0.00002 -0.01239 0.00079
I16 0.00002 0.01239 -0.00079
I17 0.02077 -0.00242 0.00666
I18 -0.02077 0.00242 -0.00666
I19 -0.01858 -0.00038 -0.00650
I20 0.01858 0.00038 0.00650
I21 -0.00071 -0.02596 0.00203
I22 0.00020 0.01258 -0.00112
I23 0.02512 -0.02178 -0.00685
I24 -0.02667 -0.02139 0.00611
Lu1 0.15442 0.11495 -0.07829
Lu2 -0.15001 0.10965 0.07792
Lu3 0.15001 -0.10965 -0.07792
Lu4 -0.15442 -0.11495 0.07829
```

For the strain xx, ε∞ xx has the slope (4.523044 − 4.490442)/0.02 = 1.6301. The slope of the inverse is −ε∞⁻¹ (slope) ε∞⁻¹. Here and for the indices, ε∞ is the unstrained one of the permittivity's run, from a mesh of 4×3×2, whose xx, yy, zz, yz, xz and xy are 4.5077, 4.9185, 4.0752, 0.0000, -0.3634, 0.0000. With the light's pairs xx, yy, zz, yz, xz and xy as rows and the strains as columns, and averaged over the symmetry, p with the atoms held is:

```
-0.081   0.114   0.138   0.000   0.020   0.000
 0.121  -0.023   0.007   0.000   0.005   0.000
 0.155   0.060   0.076   0.000   0.076   0.000
 0.000   0.000   0.000  -0.125   0.000   0.008
 0.000   0.009   0.071   0.000  -0.020   0.000
 0.000   0.000   0.000   0.014   0.000  -0.056
```

The strain's forces shift the atoms by the inverse of the force constants times those forces, and the Raman tensors turn the shifts into a further change of ε∞, 4π/V times their product. That adds:

```
 0.280   0.068   0.161   0.000   0.043   0.000
 0.062   0.152   0.138   0.000   0.009   0.000
 0.123   0.181   0.321   0.000   0.025   0.000
 0.000   0.000   0.000   0.103   0.000  -0.014
 0.095   0.022   0.041   0.000   0.038   0.000
 0.000   0.000   0.000  -0.005   0.000   0.031
```

So the whole tensor is:

```
 0.199   0.182   0.299   0.000   0.063   0.000
 0.183   0.129   0.145   0.000   0.014   0.000
 0.278   0.241   0.397   0.000   0.100   0.000
 0.000   0.000   0.000  -0.022   0.000  -0.006
 0.095   0.030   0.112   0.000   0.018   0.000
 0.000   0.000   0.000   0.010   0.000  -0.026
```

The strain xx was repeated from a mesh of 4×3×2, which returned these values of ε∞ for its two senses:

```
4.526262 4.891154 4.050650 -0.000027 -0.362918 0.000895
4.493993 4.948104 4.101190 -0.000050 -0.364723 0.000975
```

Its largest entry is p₃₃ = 0.397. The entries with the atoms held miss the crystal's symmetry by up to 0.0000, the tests of the frequencies move the ions' part by up to 0.0005, and an error of 3% in every Raman tensor, half of the largest change that the finer mesh made in a tensor's square, by up to 0.0090. That repeat moves its column by up to 0.0033. In quadrature, and rounded up, that is ±0.010. The cutoff and the size of the strains weren't tested.

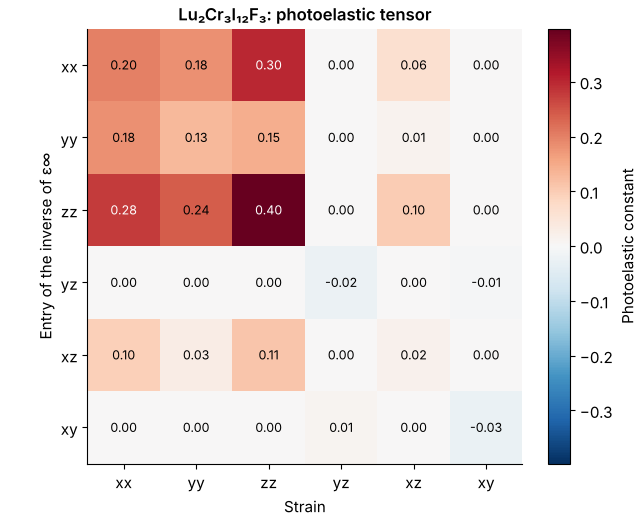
The photoelastic constants of polymorph S1 of Lu2Cr3I12F3, with the atoms free: the change of each entry of the inverse of ε∞ for each strain.

The error bars are numerical, and rounded up. They leave out the functional's own error, which is usually the larger, and all effects of temperature.

These are this log's own runs. The modes and the unstrained crystal's tensors are from those of the earlier logs, whose wall times name their builds.

```
Our DFT code, r²SCAN+rVV10+U with spin, the stress and forces of a strained cell: 40 atoms (C2/m at rest), 5×4×3 k-points, 500 eV, 58 s (median of 12 runs) on one NVIDIA H100 GPU
Our DFT code, HSE06 with spin, ε∞ of a strained cell: 40 atoms (C2/m at rest), 3×2×2 k-points, 500 eV, 22.8 min (median of 12 runs) on one NVIDIA H100 GPU
Our DFT code, HSE06 with spin, ε∞ of a strained cell, from a finer mesh: 40 atoms (C2/m at rest), 4×3×2 k-points, 500 eV, 47.5 min (median of 2 runs) on one NVIDIA H100 GPU
```
